# Growing a film: the amorphous limit and substrates: Mn2Zn3Cu2Ni2Cl18, polymorph F2

The nominal charges in Mn2Zn3Cu2Ni2Cl18 are Mn +2, Zn +2, Cu +2, Ni +2 and Cl -1.

Five copies of S1, of 108 atoms each, were melted in the learned potential at 1600 K, which is superheated and no melting point, and held there for 8 ps. Each liquid was relaxed as it stood, and also cooled from 1200 to 320 K at 27.5 K/ps and then relaxed.

To melt it, the crystal was expanded and heated in steps. The slowest element's mean square displacement in each step, as the median of the five, and then in each held liquid over its second half:
```
1200 K  1.43 Å²
1600 K  4.59 Å²
in the liquids: 13.1 8.9 8.8 10.9 11.1 Å²
```

Energies in meV/atom at 0 K. Strongest Bragg peak (S1 has 0.94; above 0.5 not counted as a glass). Share of the nominal anions bonded to another one.
```
melt  quench   E - E(S1)  V/V(S1)  Bragg peak  paired anions
   1  at once     +138.5     1.26        0.16           0.06
   2  at once     +117.0     1.18        0.19           0.03
   3  at once     +111.7     1.19        0.12           0.03
   4  at once     +122.3     1.18        0.33           0.03
   5  at once     +136.0     1.24        0.23           0.03
   1  cooled      +120.1     1.30        0.17           0.06
   2  cooled      +112.3     1.26        0.29           0.03
   3  cooled       +94.3     1.20        0.13           0.03
   4  cooled      +109.1     1.29        0.16           0.03
   5  cooled      +107.7     1.26        0.28           0.03
at once: 5 glasses, lowest +111.7, mean +125.1, standard deviation 11.7
cooled: 5 glasses, lowest +94.3, mean +108.7, standard deviation 9.4
```

The samples are small and were cooled in picoseconds, so a real amorphous film would lie lower, and the limit is an upper bound. The standard deviation is between melts, and leaves out the error of the potential. Only lattices were compared, with nothing calculated of the interface or of reactions at it. Matches in large cells often arise by chance.

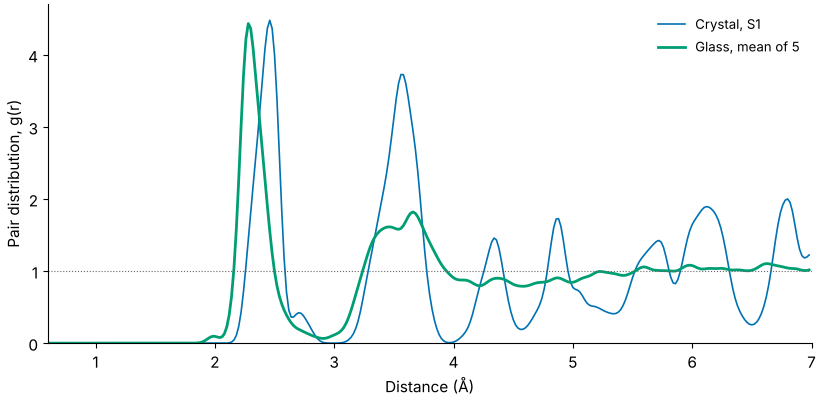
The pair distribution of all atoms in S1 and in the cooled glasses, broadened by 0.05 Å.

Each close polymorph's matches follow. Planes are indexed in the conventional cell on the first line, and a positive strain stretches the film.

```
F2: P-1, a b c 3.569 6.096 17.332, angles 89.1 88.0 89.1, from DFT, at this ordering's positions with shared sites taken as one
substrate  face        film plane  cells, film:substrate  area (Å²)  film's strains (%)
InP        (1 1 1)     (0 0 1)                       2:3       45.0  +2.76 +0.69
substrates that match: 1 of 29
```

```
F1: P1, a b c 6.822 9.115 18.296, angles 90.6 91.9 96.9, from DFT, at this ordering's positions with shared sites taken as one
substrates that match: 0 of 29
```

```
F3: P1, a b c 10.458 10.695 12.663, angles 97.4 106.0 119.1, from DFT, at this ordering's positions with shared sites taken as one
substrate  face        film plane  cells, film:substrate  area (Å²)  film's strains (%)
SiC        (0 0 0 1)   (0 0 1)                      1:12       98.2  +1.83 -1.28
Ge         (1 1 1)     (0 0 1)                       1:7       96.9  +1.15 -1.94
GaAs       (1 1 1)     (0 0 1)                       1:7       96.7  +1.07 -2.02
MgO        (1 1 1)     (0 0 1)                      1:13       98.7  +2.07 -1.05
Al2O3      (0 1 -1 2)  (0 0 1)                       1:4       97.2  +1.69 -2.14
LaAlO3     (0 0 0 1)   (0 0 1)                       1:4       99.2  +2.34 -0.78
substrates that match: 7 of 29, the first 6 shown
```

```
S1409: P1, a b c 10.473 10.710 12.347, angles 72.2 89.9 60.9, from DFT
substrate  face        film plane  cells, film:substrate  area (Å²)  film's strains (%)
SiC        (0 0 0 1)   (0 0 1)                      1:12       98.2  +1.68 -1.41
MgO        (1 1 1)     (0 0 1)                      1:13       98.7  +1.93 -1.18
Ge         (1 1 1)     (0 0 1)                       1:7       96.9  +1.01 -2.07
GaAs       (1 1 1)     (0 0 1)                       1:7       96.7  +0.93 -2.15
LaAlO3     (0 0 0 1)   (0 0 1)                       1:4       99.2  +2.20 -0.91
Al2O3      (0 1 -1 2)  (0 0 1)                       1:4       97.2  +1.56 -2.28
substrates that match: 7 of 29, the first 6 shown
```

```
S2152: P1, a b c 10.469 10.703 12.697, angles 74.4 65.9 60.8, from DFT
substrate  face        film plane  cells, film:substrate  area (Å²)  film's strains (%)
SiC        (0 0 0 1)   (0 0 1)                      1:12       98.2  +1.71 -1.27
Ge         (1 1 1)     (0 0 1)                       1:7       96.9  +1.04 -1.92
MgO        (1 1 1)     (0 0 1)                      1:13       98.7  +1.96 -1.03
GaAs       (1 1 1)     (0 0 1)                       1:7       96.7  +0.96 -2.00
LaAlO3     (0 0 0 1)   (0 0 1)                       1:4       99.2  +2.23 -0.77
Al2O3      (0 1 -1 2)  (0 0 1)                       1:4       97.2  +1.70 -2.24
substrates that match: 7 of 29, the first 6 shown
```

```
S2313: P1, a b c 10.474 10.702 13.071, angles 66.1 66.5 60.9, from DFT
substrate  face        film plane  cells, film:substrate  area (Å²)  film's strains (%)
SiC        (0 0 0 1)   (0 0 1)                      1:12       98.2  +1.67 -1.39
MgO        (1 1 1)     (0 0 1)                      1:13       98.7  +1.91 -1.16
Ge         (1 1 1)     (0 0 1)                       1:7       96.9  +1.00 -2.04
GaAs       (1 1 1)     (0 0 1)                       1:7       96.7  +0.92 -2.13
LaAlO3     (0 0 0 1)   (0 0 1)                       1:4       99.2  +2.19 -0.89
Al2O3      (0 1 -1 2)  (0 0 1)                       1:4       97.2  +1.59 -2.30
substrates that match: 7 of 29, the first 6 shown
```

Those substrates' conventional cells, in Å, as relaxed in r²SCAN+rVV10:
```
InP      F-43m     5.887 5.887 5.887
SiC      P6_3mc    3.074 3.074 10.063
Ge       Fd-3m     5.654 5.654 5.654
GaAs     F-43m     5.649 5.649 5.649
MgO      Fm-3m     4.187 4.187 4.187
Al2O3    R-3c      4.750 4.750 12.962
LaAlO3   R-3c      5.351 5.351 13.075
```
